# Phonon polaritons: Ce2CuSi3S9F, polymorph F1

The nominal charges in Ce2CuSi3S9F are Ce +3, Cu +1, Si +4, S -2 and F -1.

The state of this polymorph that was run is F1-1.

The modes are from r²SCAN+rVV10 with a Hubbard U of 3.66 eV on Ce, and the response to a field from HSE06, in our DFT code. The log of the vibrations tells of the spins and the U.

Light and a polar vibration of the same frequency mix into a phonon polariton. Its wave vector is k = 2πν√ε(ν), where ε(ν) is ε∞ plus each mode's S/(ν₀² − ν²). The strengths S follow from the Born charges and the modes, and are printed in the log of the infrared spectrum.

With ε∞ of 4.988, 5.046 and 4.887 along x, y and z, and without damping, these give the following. A dash marks a negative permittivity, at which no wave travels. Only the diagonal is used, which is approximate in a crystal of this low symmetry.

| cm⁻¹ | ε xx | ε yy | ε zz | k/2π along x, y, z's fields (cm⁻¹) |
| --- | --- | --- | --- | --- |
| 15.4 | 10.52 | 10.13 | 9.58 | 50 49 48 |
| 30.4 | 10.77 | 10.94 | 10.07 | 100 101 96 |
| 45.4 | 11.19 | 7.50 | 36.37 | 152 124 274 |
| 60.4 | 13.99 | 11.35 | 13.21 | 226 203 220 |
| 75.4 | 11.27 | 9.99 | 17.09 | 253 238 312 |
| 90.4 | 9.76 | -14.68 | 81.93 | 282 – 818 |
| 105.4 | 17.05 | 16.75 | 13.74 | 435 431 391 |
| 120.4 | 26.09 | 7.83 | 3.11 | 615 337 212 |
| 135.4 | -34.84 | 4.06 | 14.90 | – 273 523 |
| 150.4 | -19.27 | -0.48 | 0.64 | – – 120 |
| 165.4 | -19.85 | -28.56 | 7.24 | – – 445 |
| 180.4 | 4.42 | 10.56 | 5.82 | 379 586 435 |
| 195.4 | -2.16 | 3.65 | 7.71 | – 374 543 |
| 210.4 | 5.04 | 7.56 | 6.73 | 473 579 546 |
| 225.4 | 8.40 | -3.78 | 23.88 | 653 – 1101 |
| 240.4 | -5.60 | 6.64 | -0.33 | – 619 – |
| 255.4 | 2.35 | 13.78 | 2.98 | 392 948 441 |
| 270.4 | 7.88 | 66.80 | 3.51 | 759 2210 507 |
| 285.4 | 9.37 | -0.22 | 3.92 | 873 – 565 |
| 300.4 | 1.95 | 1.88 | 4.75 | 419 412 655 |
| 315.4 | 3.98 | 5.04 | 5.29 | 630 708 725 |
| 330.4 | -0.16 | -15.67 | 0.05 | – – 71 |
| 345.4 | 0.78 | 2.85 | 0.85 | 305 583 318 |
| 360.4 | 4.21 | 4.65 | 4.57 | 740 777 770 |
| 375.4 | -2.14 | 3.69 | 5.29 | – 721 863 |
| 390.4 | 3.84 | 5.89 | 6.45 | 765 947 991 |
| 405.4 | 4.88 | 6.87 | 5.29 | 896 1062 932 |
| 420.4 | 5.36 | 8.50 | 5.70 | 974 1225 1004 |
| 435.4 | 6.11 | 45.97 | 6.14 | 1077 2952 1079 |
| 450.4 | 5.31 | -15.74 | 7.19 | 1038 – 1207 |
| 465.4 | 7.69 | 1.45 | 7.98 | 1291 561 1315 |
| 480.4 | -193.07 | -39.02 | -96.09 | – – – |
| 495.4 | 3.06 | 3.86 | 3.86 | 866 973 973 |
| 510.4 | 4.97 | 5.45 | 0.62 | 1138 1191 402 |
| 525.4 | 4.44 | 4.72 | 6.21 | 1107 1141 1309 |
| 540.4 | 9.57 | 21.29 | -3.33 | 1672 2494 – |
| 555.4 | 5.23 | 0.49 | 3.54 | 1270 387 1045 |
| 570.4 | 10.77 | 4.48 | 6.36 | 1871 1207 1439 |
| 585.4 | 66.46 | 29.75 | -2.88 | 4773 3193 – |
| 600.4 | -1.07 | -3.04 | -1.02 | – – – |
| 615.4 | 1.84 | 2.10 | 2.58 | 835 892 988 |
| 630.4 | 2.67 | 2.83 | 3.25 | 1031 1061 1136 |
| 645.4 | 3.13 | 3.21 | 3.58 | 1142 1157 1221 |
| 660.4 | 3.43 | 3.46 | 3.79 | 1223 1229 1285 |
| 675.4 | 3.64 | 3.65 | 3.93 | 1289 1290 1340 |
| 690.4 | 3.80 | 3.79 | 4.05 | 1347 1344 1389 |
| 705.4 | 3.94 | 3.90 | 4.14 | 1399 1394 1435 |
| 720.4 | 4.04 | 4.00 | 4.21 | 1449 1440 1479 |
| 735.4 | 4.14 | 4.08 | 4.28 | 1496 1485 1521 |
| 750.4 | 4.22 | 4.15 | 4.33 | 1541 1529 1562 |
| 765.4 | 4.29 | 4.21 | 4.38 | 1586 1571 1602 |
| 780.4 | 4.36 | 4.26 | 4.43 | 1630 1612 1643 |
| 795.4 | 4.43 | 4.31 | 4.48 | 1674 1652 1683 |
| 810.4 | 4.50 | 4.36 | 4.52 | 1719 1692 1723 |
| 825.4 | 4.58 | 4.40 | 4.57 | 1766 1731 1765 |
| 840.4 | 4.68 | 4.44 | 4.64 | 1818 1770 1809 |
| 855.4 | 4.84 | 4.48 | 4.73 | 1881 1810 1861 |
| 870.4 | 5.19 | 4.52 | 4.97 | 1984 1851 1940 |
| 885.4 | 8.47 | 4.74 | 9.50 | 2577 1929 2728 |
| 900.4 | 3.34 | 4.46 | 4.00 | 1646 1902 1800 |
| 915.4 | 4.02 | 4.52 | 4.30 | 1836 1947 1899 |
| 930.4 | 4.23 | 4.56 | 4.41 | 1912 1986 1954 |
| 945.4 | 4.33 | 4.58 | 4.47 | 1967 2024 1998 |
| 960.4 | 4.40 | 4.60 | 4.50 | 2014 2060 2038 |
| 975.4 | 4.45 | 4.62 | 4.53 | 2057 2097 2077 |
| 990.4 | 4.49 | 4.64 | 4.56 | 2097 2133 2114 |
| 1005.4 | 4.52 | 4.65 | 4.58 | 2137 2169 2151 |
| 1020.4 | 4.54 | 4.67 | 4.59 | 2175 2205 2187 |
| 1035.4 | 4.57 | 4.68 | 4.61 | 2213 2241 2222 |
| 1050.4 | 4.59 | 4.70 | 4.62 | 2250 2276 2258 |
| 1065.4 | 4.60 | 4.71 | 4.63 | 2286 2312 2293 |
| 1080.4 | 4.62 | 4.72 | 4.64 | 2323 2347 2328 |
| 1095.4 | 4.64 | 4.73 | 4.65 | 2359 2383 2363 |
| 1110.4 | 4.65 | 4.74 | 4.66 | 2395 2418 2397 |

Where some of the whole tensor's principal values are negative and others positive the crystal is hyperbolic, and guides light on cones. These are the ranges over which the number of negative values stays the same, leaving out those narrower than 3 cm⁻¹:

| From (cm⁻¹) | To (cm⁻¹) | Signs |
| --- | --- | --- |
| 84 | 87 | one principal value negative |
| 114 | 118 | two negative |
| 126 | 129 | one principal value negative |
| 150 | 154 | one principal value negative |
| 158 | 167 | one principal value negative |
| 169 | 173 | one principal value negative |
| 227 | 230 | one principal value negative |
| 234 | 239 | one principal value negative |
| 243 | 252 | one principal value negative |
| 275 | 280 | one principal value negative |
| 287 | 293 | one principal value negative |
| 294 | 298 | one principal value negative |
| 330 | 334 | one principal value negative |
| 446 | 456 | one principal value negative |
| 457 | 463 | one principal value negative |
| 480 | 487 | two negative |
| 537 | 541 | one principal value negative |
| 547 | 555 | one principal value negative |
| 579 | 585 | one principal value negative |
| 589 | 596 | one principal value negative |

A flat face binds a surface polariton near where ε rises through −1, and a small sphere resonates where it rises through −2. Taking each axis as if it were isotropic, and leaving out crossings that lie within 1 cm⁻¹ of a mode with strength along that axis:

| Axis | ε = −1 (cm⁻¹) | ε = −2 (cm⁻¹) |
| --- | --- | --- |
| x | 114, 126, 138, 147, 152, 170, 196, 241, 250, 284, 289, 295, 344, 376, 486, 547, 583, 594, 600, 891 | 114, 126, 137, 147, 152, 164, 169, 241, 249, 284, 288, 295, 344, 375, 486, 547, 583, 593, 599, 891 |
| y | 42, 118, 128, 150, 166, 183, 226, 278, 296, 333, 459, 482, 553, 581, 588, 602 | 117, 128, 150, 183, 226, 278, 284, 296, 333, 458, 482, 551, 581, 588, 601 |
| z | 88, 95, 109, 117, 139, 144, 230, 240, 345, 486, 510, 578, 586, 600, 888 | 87, 94, 109, 117, 138, 143, 230, 239, 344, 485, 509, 541, 577, 600, 888 |

With a break of under 0.5 cm⁻¹ taken as none, the widest band in which ε is under −1 is 585.7–594.3 cm⁻¹ along x, 446.4–459.2 cm⁻¹ along y and 480.0–485.9 cm⁻¹ along z. Such a band can end within 1 cm⁻¹ of a mode, and so at a crossing that the table leaves out.

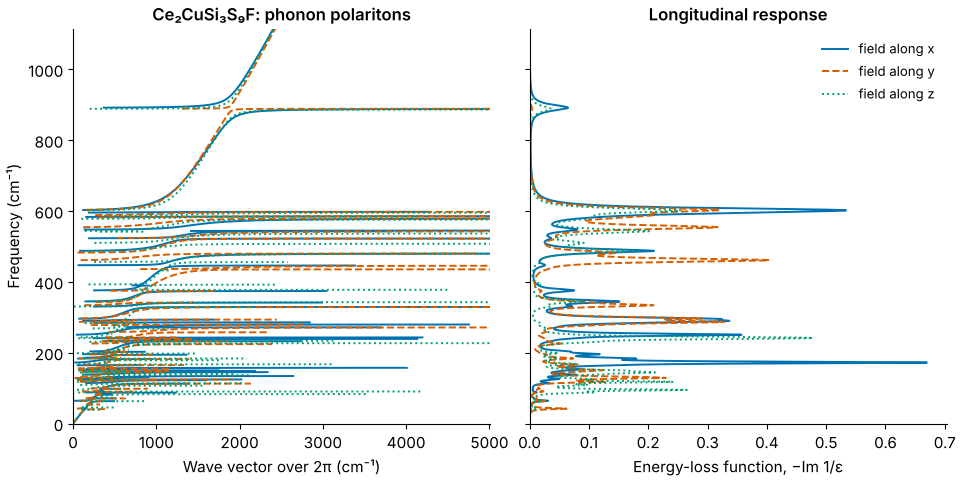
Left: the dispersion of light in polymorph F1 of Ce2CuSi3S9F, without damping, for a field along each Cartesian axis. No wave travels where a curve is missing. Right: the energy-loss function with the assumed widths, which peaks at the longitudinal frequencies.

The widest ranges over which it is hyperbolic without a break, on a grid with steps of 0.19 cm⁻¹, are 272–293, 446–463 and 158–173 cm⁻¹.
